# The statistical mechanics of MnSnN6O18

The nominal charges in MnSnN6O18 are Mn +4, Sn +2, N +5 and O -2. This works out the orderings within each of its polymorphs, which polymorph is lowest at each temperature, and whether it would split into other compounds. These energies come from a learned interatomic potential, not from DFT, and are for static structures at zero pressure. Heights are in meV per atom above the lowest state that the search found. A structure is given by its space group, its conventional cell in Å and degrees, and one atom of each site, with its Wyckoff position and fractional coordinates. Wave vectors and meshes refer to the primitive cell that was calculated, which isn't always the one printed. An atom's neighbours are those within 1.2 times the distance of its nearest, with each distance scaled by the two atoms' covalent radii, and any within the sum of those radii.

## Exchanges

The energy in eV to exchange two atoms and relax, from the cheapest to the dearest exchange tried:
In S1, in a cell of 52 atoms: N with Mn, 3.22 to 4.08; N with Sn, 2.54 to 4.95; Mn with Sn, 1.03.
In S2, in a cell of 52 atoms: N with Mn, 2.67 to 4.33; N with Sn, 4.39 to 5.60; Mn with Sn, 1.10.
In S3, in a cell of 52 atoms: N with Mn, 2.56 to 3.89; N with Sn, 4.06 to 5.34; Mn with Sn, 1.09.
In S4, in a cell of 52 atoms: N with Mn, 3.03 to 3.96; N with Sn, 4.43 to 5.58; Mn with Sn, 0.57.
In S5, in a cell of 52 atoms: N with Mn, 3.02 to 3.86; N with Sn, 3.02 to 4.96; Mn with Sn, 1.02.
In S6, in a cell of 52 atoms: N with Mn, 2.70 to 4.21; N with Sn, 4.20 to 4.75; Mn with Sn, 0.63 to 1.62.
In S7, in a cell of 52 atoms: N with Mn, 2.86 to 3.95; N with Sn, 2.38 to 5.35; Mn with Sn, 0.63 to 1.83.
In S8, in a cell of 52 atoms: N with Mn, 3.20 to 4.17; N with Sn, 3.52 to 5.97; Mn with Sn, 0.55 to 2.66.
In S10, in a cell of 52 atoms: N with Mn, 2.47 to 4.04; N with Sn, 4.67 to 5.34; Mn with Sn, 0.68 to 2.46.
In S11, in a cell of 52 atoms: N with Mn, 3.06 to 3.97; N with Sn, 3.01 to 5.47; Mn with Sn, 0.54 to 2.63.

## Framework F1

Framework F1 was taken from state S4. In its cell of 52 atoms, Mn and Sn share sites, which gives 6 arrangements. With the shared sites taken as alike it has space group P-3, and 4 symmetry operations map the cell on itself. Symmetry leaves 3 distinct ones, and all were relaxed.

At 300 K, kT = 0.02585 eV. For F1, the 3 largest terms g exp(−ΔE/kT), with ΔE in eV for the cell of 52 atoms above its lowest ordering, and g the number of arrangements that an ordering stands for:
2 × exp(−0.0000/0.02585) = 2
2 × exp(−0.5728/0.02585) = 4.763e-10
2 × exp(−1.4559/0.02585) = 6.967e-25
Z = 2, so F = −kT ln Z = -0.0179 eV for the cell, or -0.34 meV/atom. The mean ΔE is 0.0000 eV, so S = ln Z + ⟨ΔE⟩/kT = 0.693 + 0.000 = 0.693 k for the cell, against ln 6 = 1.792 k for a random arrangement.

At 900 K, kT = 0.07756 eV. For F1, the 3 largest terms g exp(−ΔE/kT), with ΔE in eV for the cell of 52 atoms above its lowest ordering, and g the number of arrangements that an ordering stands for:
2 × exp(−0.0000/0.07756) = 2
2 × exp(−0.5728/0.07756) = 0.00124
2 × exp(−1.4559/0.07756) = 1.407e-08
Z = 2.001, so F = −kT ln Z = -0.0538 eV for the cell, or -1.03 meV/atom. The mean ΔE is 0.0004 eV, so S = ln Z + ⟨ΔE⟩/kT = 0.694 + 0.005 = 0.698 k for the cell, against ln 6 = 1.792 k for a random arrangement.

For F1 against temperature: the mean energy and the free energy of the arrangements (meV/atom above the lowest state, without vibrations), their entropy and heat capacity (k per atom), the lowest ordering's share, and the Warren–Cowley parameters of nearest shared sites (Mn-Sn), which are negative where unlike neighbours are commoner than by chance. Where the atoms' sizes differ much, that shell can miss the longer bonds, and since the parameters are normalised by the overall composition they can then pass their usual bounds. An ordering's symmetry copies count as arrangements here. A random arrangement's entropy is 0.034 k per atom.
100 K: E +2.4, F +2.3, S 0.013, C 0.000, lowest 100%, α -0.20
200 K: E +2.4, F +2.2, S 0.013, C 0.000, lowest 100%, α -0.20
300 K: E +2.4, F +2.0, S 0.013, C 0.000, lowest 100%, α -0.20
450 K: E +2.4, F +1.9, S 0.013, C 0.000, lowest 100%, α -0.20
600 K: E +2.4, F +1.7, S 0.013, C 0.000, lowest 100%, α -0.20
750 K: E +2.4, F +1.5, S 0.013, C 0.000, lowest 100%, α -0.20
900 K: E +2.4, F +1.3, S 0.013, C 0.001, lowest 100%, α -0.20
1050 K: E +2.4, F +1.2, S 0.014, C 0.001, lowest 100%, α -0.20
1200 K: E +2.4, F +1.0, S 0.014, C 0.002, lowest 100%, α -0.20
1500 K: E +2.5, F +0.6, S 0.015, C 0.004, lowest 99%, α -0.20
1800 K: E +2.7, F +0.2, S 0.016, C 0.006, lowest 98%, α -0.21

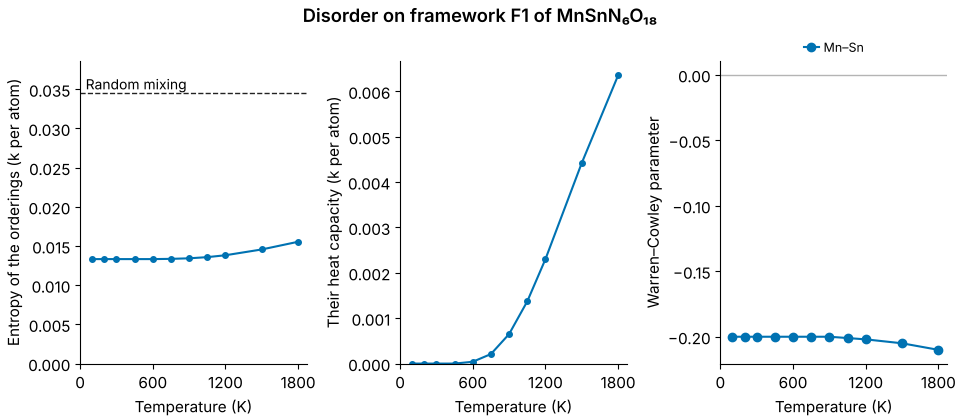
The orderings of framework F1 in equilibrium, without vibrations. Their entropy is 0.013 k per atom at 300 K and 0.013 at 900 K, against 0.034 for random mixing. A negative Warren–Cowley parameter means that unlike neighbours are commoner than by chance.

The lowest ordering of F1:
P3; a 8.233, b 8.233, c 5.060, α 90.0, β 90.0, γ 120.0
Mn 1a 0.000 0.000 0.622
Sn 1b 0.333 0.667 0.619
N 3d 0.001 0.658 0.861
N 3d 0.002 0.338 0.378
O 3d 0.924 0.755 0.865
O 3d 0.919 0.491 0.870
O 3d 0.160 0.907 0.390
O 3d 0.429 0.164 0.359
O 3d 0.101 0.523 0.380
O 3d 0.567 0.812 0.854
Mn has 6 O at 2.17 Å; Sn has 6 O at 2.06 Å; N has 3 O at 1.19–1.33 Å.
Volume 11.43 Å³/atom. Energy +2.4 meV/atom.

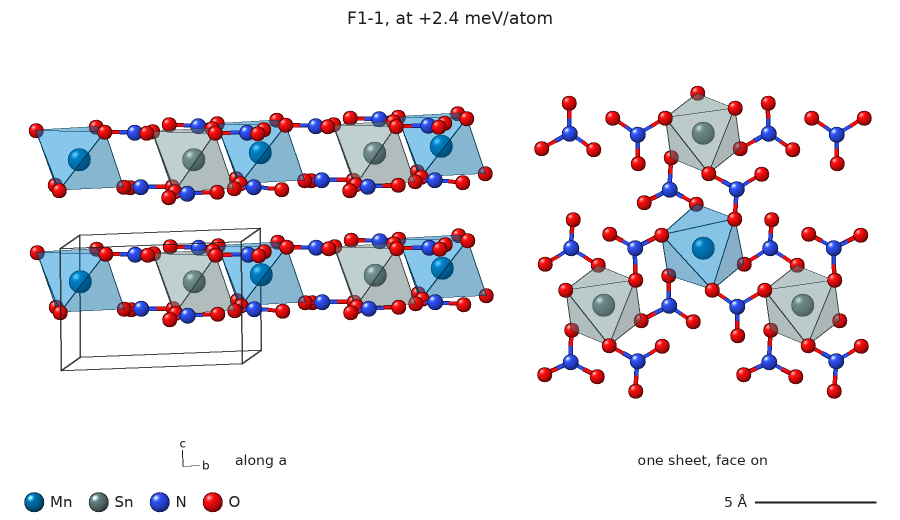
F1-1, at +2.4 meV/atom, seen along a (left) and as one sheet, face on (right), with its conventional cell outlined. Polyhedra are drawn round Mn and Sn.

The special quasirandom structure of F1, relaxed:
P-1; a 8.172, b 9.595, c 9.650, α 63.3, β 65.2, γ 64.8
Mn 2i 0.829 0.923 0.429
Sn 2i 0.166 0.589 0.086
N 2i 0.834 0.625 0.363
N 2i 0.833 0.702 0.961
N 2i 0.499 0.536 0.798
N 2i 0.172 0.871 0.127
N 2i 0.826 0.214 0.464
N 2i 0.508 0.037 0.289
O 2i 0.761 0.702 0.457
O 2i 0.755 0.586 0.312
O 2i 0.344 0.733 0.504
O 2i 0.998 0.904 0.173
O 2i 0.683 0.419 0.147
O 2i 0.587 0.579 0.850
O 2i 0.266 0.920 0.150
O 2i 0.425 0.534 0.297
O 2i 0.667 0.755 0.000
O 2i 0.083 0.749 0.484
O 2i 0.939 0.747 0.992
O 2i 0.026 0.578 0.317
O 2i 0.265 0.770 0.037
O 2i 0.593 0.953 0.203
O 2i 0.923 0.602 0.879
O 2i 0.671 0.911 0.672
O 2i 0.592 0.080 0.341
O 2i 0.922 0.123 0.376
Mn has 6 O at 2.12–2.32 Å; Sn has 6 O at 2.01–2.10 Å; N has 3 O at 1.18–1.36 Å.
Volume 11.28 Å³/atom. Energy +30.4 meV/atom.

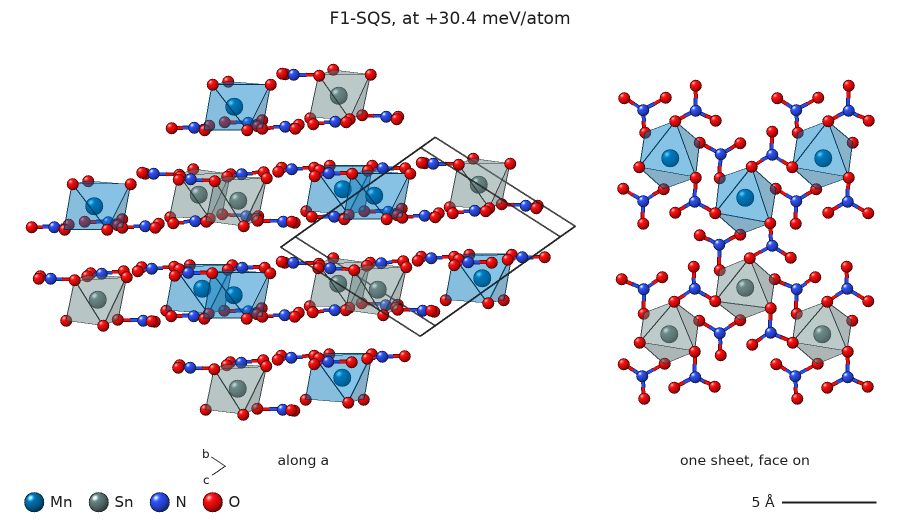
F1-SQS, at +30.4 meV/atom, seen along a (left) and as one sheet, face on (right), with its conventional cell outlined. Polyhedra are drawn round Mn and Sn.

## Framework F2

Framework F2 was taken from state S8. In its cell of 52 atoms, Mn and Sn share sites, which gives 6 arrangements. With the shared sites taken as alike it has space group P1, and 1 symmetry operations map the cell on itself. Symmetry leaves 6 distinct ones, and all were relaxed.

At 300 K, kT = 0.02585 eV. For F2, the 6 largest terms g exp(−ΔE/kT), with ΔE in eV for the cell of 52 atoms above its lowest ordering, and g the number of arrangements that an ordering stands for:
1 × exp(−0.0000/0.02585) = 1
1 × exp(−0.0397/0.02585) = 0.2155
1 × exp(−0.5536/0.02585) = 5.013e-10
1 × exp(−0.5857/0.02585) = 1.446e-10
1 × exp(−1.9939/0.02585) = 3.186e-34
1 × exp(−2.1852/0.02585) = 1.947e-37
Z = 1.216, so F = −kT ln Z = -0.0050 eV for the cell, or -0.10 meV/atom. The mean ΔE is 0.0070 eV, so S = ln Z + ⟨ΔE⟩/kT = 0.195 + 0.272 = 0.467 k for the cell, against ln 6 = 1.792 k for a random arrangement.

At 900 K, kT = 0.07756 eV. For F2, the 6 largest terms g exp(−ΔE/kT), with ΔE in eV for the cell of 52 atoms above its lowest ordering, and g the number of arrangements that an ordering stands for:
1 × exp(−0.0000/0.07756) = 1
1 × exp(−0.0397/0.07756) = 0.5995
1 × exp(−0.5536/0.07756) = 0.0007944
1 × exp(−0.5857/0.07756) = 0.0005249
1 × exp(−1.9939/0.07756) = 6.83e-12
1 × exp(−2.1852/0.07756) = 5.796e-13
Z = 1.601, so F = −kT ln Z = -0.0365 eV for the cell, or -0.70 meV/atom. The mean ΔE is 0.0153 eV, so S = ln Z + ⟨ΔE⟩/kT = 0.471 + 0.198 = 0.668 k for the cell, against ln 6 = 1.792 k for a random arrangement.

For F2 against temperature: the mean energy and the free energy of the arrangements (meV/atom above the lowest state, without vibrations), their entropy and heat capacity (k per atom), the lowest ordering's share, and the Warren–Cowley parameters of nearest shared sites (Mn-Sn), which are negative where unlike neighbours are commoner than by chance. Where the atoms' sizes differ much, that shell can miss the longer bonds, and since the parameters are normalised by the overall composition they can then pass their usual bounds. An ordering's symmetry copies count as arrangements here. A random arrangement's entropy is 0.034 k per atom.
100 K: E +4.9, F +4.9, S 0.001, C 0.004, lowest 99%, α -1.00
200 K: E +4.9, F +4.8, S 0.006, C 0.008, lowest 91%, α -1.00
300 K: E +5.0, F +4.8, S 0.009, C 0.007, lowest 82%, α -1.00
450 K: E +5.1, F +4.6, S 0.011, C 0.004, lowest 74%, α -1.00
600 K: E +5.1, F +4.5, S 0.012, C 0.003, lowest 68%, α -1.00
750 K: E +5.1, F +4.3, S 0.013, C 0.002, lowest 65%, α -1.00
900 K: E +5.2, F +4.2, S 0.013, C 0.002, lowest 62%, α -1.00
1050 K: E +5.2, F +4.0, S 0.013, C 0.003, lowest 61%, α -1.00
1200 K: E +5.2, F +3.8, S 0.014, C 0.003, lowest 59%, α -1.00
1500 K: E +5.3, F +3.5, S 0.015, C 0.005, lowest 57%, α -1.00
1800 K: E +5.5, F +3.1, S 0.016, C 0.007, lowest 55%, α -1.00

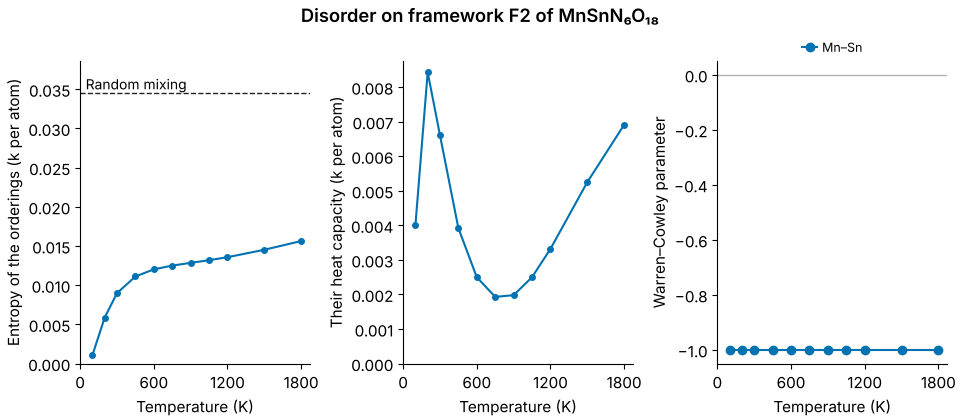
The orderings of framework F2 in equilibrium, without vibrations. Their entropy is 0.009 k per atom at 300 K and 0.013 at 900 K, against 0.034 for random mixing. A negative Warren–Cowley parameter means that unlike neighbours are commoner than by chance.

The lowest ordering of F2:
P1; a 6.768, b 8.616, c 12.074, α 87.9, β 74.3, γ 84.7
Mn 0.221 0.239 0.761
Mn 0.755 0.752 0.250
Sn 0.737 0.747 0.751
Sn 0.256 0.254 0.254
N 0.770 0.751 0.500
N 0.119 0.918 0.725
N 0.666 0.076 0.679
N 0.236 0.246 0.501
N 0.929 0.067 0.224
N 0.310 0.922 0.331
N 0.266 0.257 0.007
N 0.583 0.439 0.278
N 0.202 0.586 0.177
N 0.738 0.751 0.999
N 0.410 0.557 0.723
N 0.783 0.422 0.840
O 0.420 0.799 0.332
O 0.029 0.028 0.128
O 0.398 0.168 0.471
O 0.153 0.293 0.600
O 0.960 0.197 0.268
O 0.555 0.197 0.676
O 0.628 0.851 0.521
O 0.033 0.786 0.749
O 0.844 0.056 0.625
O 0.580 0.966 0.748
O 0.242 0.934 0.634
O 0.840 0.684 0.407
O 0.865 0.707 0.579
O 0.072 0.017 0.802
O 0.137 0.946 0.392
O 0.130 0.289 0.427
O 0.792 0.993 0.287
O 0.389 0.027 0.254
O 0.893 0.302 0.849
O 0.506 0.524 0.626
O 0.873 0.646 0.976
O 0.680 0.821 0.091
O 0.442 0.686 0.769
O 0.089 0.705 0.170
O 0.120 0.353 0.032
O 0.554 0.307 0.235
O 0.379 0.565 0.120
O 0.121 0.480 0.252
O 0.725 0.509 0.217
O 0.329 0.189 0.914
O 0.374 0.216 0.080
O 0.475 0.482 0.370
O 0.611 0.451 0.901
O 0.637 0.801 0.924
O 0.276 0.481 0.786
O 0.863 0.519 0.757
Mn has 6 O at 2.15–2.22 Å; Sn has 6 O at 2.06–2.08 Å; N has 3 O at 1.20–1.32 Å.
Volume 12.98 Å³/atom. Energy +4.9 meV/atom.

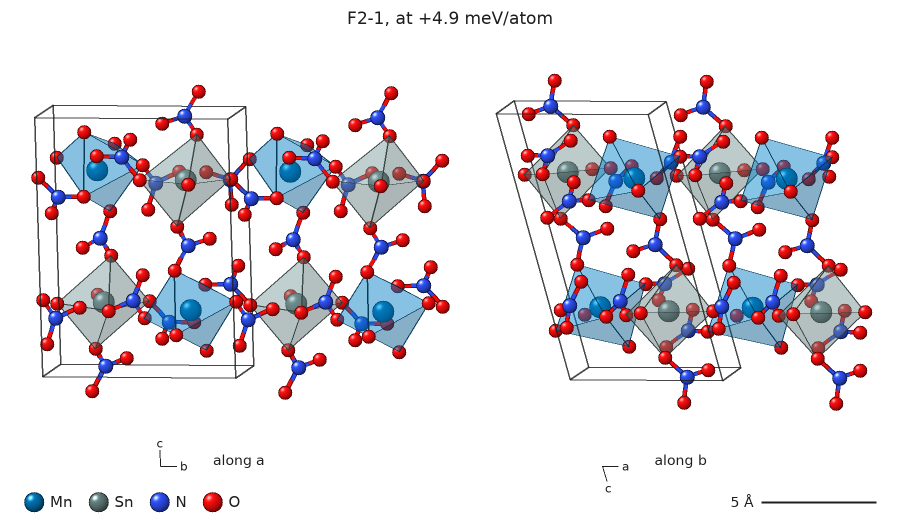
F2-1, at +4.9 meV/atom, seen along a (left) and along b (right), with its conventional cell outlined. Polyhedra are drawn round Mn and Sn.

The special quasirandom structure of F2, relaxed:
P1; a 6.747, b 8.621, c 12.001, α 87.8, β 75.1, γ 84.4
Mn 0.219 0.236 0.762
Mn 0.256 0.255 0.256
Sn 0.738 0.747 0.750
Sn 0.759 0.752 0.248
N 0.765 0.742 0.497
N 0.113 0.920 0.726
N 0.675 0.074 0.670
N 0.225 0.257 0.505
N 0.903 0.067 0.227
N 0.332 0.906 0.330
N 0.267 0.242 0.004
N 0.609 0.440 0.271
N 0.189 0.603 0.172
N 0.746 0.760 0.999
N 0.410 0.558 0.726
N 0.783 0.427 0.848
O 0.449 0.772 0.328
O 0.952 0.042 0.125
O 0.381 0.169 0.477
O 0.143 0.298 0.608
O 0.944 0.180 0.274
O 0.566 0.197 0.671
O 0.619 0.837 0.514
O 0.038 0.783 0.736
O 0.845 0.046 0.607
O 0.593 0.966 0.744
O 0.255 0.942 0.645
O 0.844 0.676 0.400
O 0.859 0.696 0.574
O 0.036 0.016 0.804
O 0.163 0.914 0.395
O 0.135 0.315 0.430
O 0.794 0.969 0.300
O 0.405 0.010 0.262
O 0.889 0.305 0.854
O 0.505 0.524 0.629
O 0.891 0.664 0.979
O 0.675 0.828 0.096
O 0.443 0.689 0.772
O 0.068 0.733 0.166
O 0.136 0.352 0.022
O 0.569 0.327 0.224
O 0.361 0.598 0.112
O 0.117 0.501 0.241
O 0.731 0.533 0.199
O 0.326 0.174 0.908
O 0.354 0.190 0.081
O 0.549 0.471 0.372
O 0.616 0.463 0.911
O 0.645 0.807 0.926
O 0.279 0.483 0.790
O 0.862 0.522 0.761
Mn has 6 O at 2.09–2.34 Å; Sn has 6 O at 2.04–2.11 Å; N has 3 O at 1.19–1.34 Å.
Volume 12.91 Å³/atom. Energy +16.1 meV/atom.

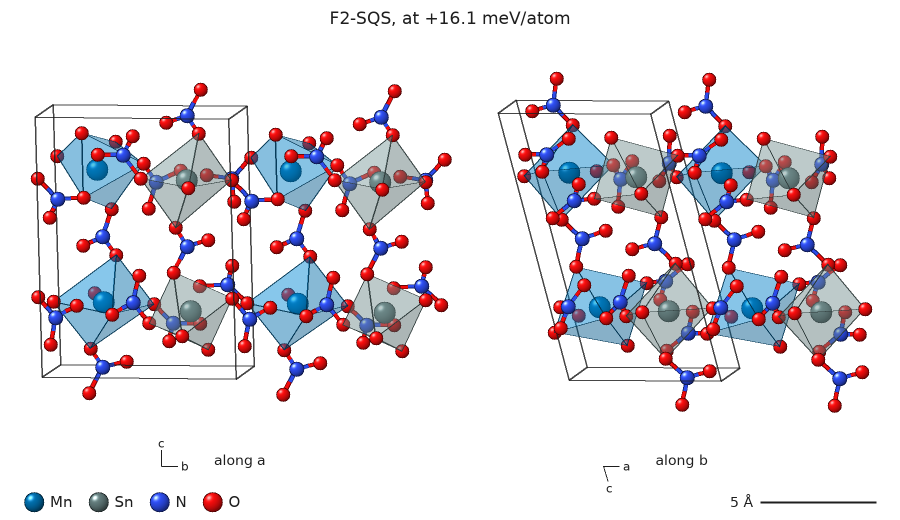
F2-SQS, at +16.1 meV/atom, seen along a (left) and along b (right), with its conventional cell outlined. Polyhedra are drawn round Mn and Sn.

## Framework F3

Framework F3 was taken from state S11. In its cell of 52 atoms, Mn and Sn share sites, which gives 6 arrangements. With the shared sites taken as alike it has space group P1, and 1 symmetry operations map the cell on itself. Symmetry leaves 6 distinct ones, and all were relaxed.

At 300 K, kT = 0.02585 eV. For F3, the 6 largest terms g exp(−ΔE/kT), with ΔE in eV for the cell of 52 atoms above its lowest ordering, and g the number of arrangements that an ordering stands for:
1 × exp(−0.0000/0.02585) = 1
1 × exp(−0.2401/0.02585) = 9.245e-05
1 × exp(−0.5354/0.02585) = 1.011e-09
1 × exp(−0.6387/0.02585) = 1.862e-11
1 × exp(−1.5892/0.02585) = 2.005e-27
1 × exp(−1.5984/0.02585) = 1.408e-27
Z = 1, so F = −kT ln Z = 0.0000 eV for the cell, or 0.00 meV/atom. The mean ΔE is 0.0000 eV, so S = ln Z + ⟨ΔE⟩/kT = 0.000 + 0.001 = 0.001 k for the cell, against ln 6 = 1.792 k for a random arrangement.

At 900 K, kT = 0.07756 eV. For F3, the 6 largest terms g exp(−ΔE/kT), with ΔE in eV for the cell of 52 atoms above its lowest ordering, and g the number of arrangements that an ordering stands for:
1 × exp(−0.0000/0.07756) = 1
1 × exp(−0.2401/0.07756) = 0.04522
1 × exp(−0.5354/0.07756) = 0.001004
1 × exp(−0.6387/0.07756) = 0.0002651
1 × exp(−1.5892/0.07756) = 1.261e-09
1 × exp(−1.5984/0.07756) = 1.121e-09
Z = 1.046, so F = −kT ln Z = -0.0035 eV for the cell, or -0.07 meV/atom. The mean ΔE is 0.0111 eV, so S = ln Z + ⟨ΔE⟩/kT = 0.045 + 0.142 = 0.188 k for the cell, against ln 6 = 1.792 k for a random arrangement.

For F3 against temperature: the mean energy and the free energy of the arrangements (meV/atom above the lowest state, without vibrations), their entropy and heat capacity (k per atom), the lowest ordering's share, and the Warren–Cowley parameters of nearest shared sites (Mn-Sn), which are negative where unlike neighbours are commoner than by chance. Where the atoms' sizes differ much, that shell can miss the longer bonds, and since the parameters are normalised by the overall composition they can then pass their usual bounds. An ordering's symmetry copies count as arrangements here. A random arrangement's entropy is 0.034 k per atom.
100 K: E +5.2, F +5.2, S 0.000, C 0.000, lowest 100%, α -1.00
200 K: E +5.2, F +5.2, S 0.000, C 0.000, lowest 100%, α -1.00
300 K: E +5.2, F +5.2, S 0.000, C 0.000, lowest 100%, α -1.00
450 K: E +5.2, F +5.2, S 0.000, C 0.002, lowest 100%, α -1.00
600 K: E +5.2, F +5.1, S 0.001, C 0.004, lowest 99%, α -1.00
750 K: E +5.3, F +5.1, S 0.002, C 0.007, lowest 98%, α -1.00
900 K: E +5.4, F +5.1, S 0.004, C 0.009, lowest 96%, α -1.00
1050 K: E +5.5, F +5.0, S 0.005, C 0.011, lowest 93%, α -1.00
1200 K: E +5.6, F +5.0, S 0.007, C 0.012, lowest 90%, α -0.99
1500 K: E +6.0, F +4.7, S 0.010, C 0.014, lowest 85%, α -0.98
1800 K: E +6.4, F +4.5, S 0.012, C 0.015, lowest 79%, α -0.96

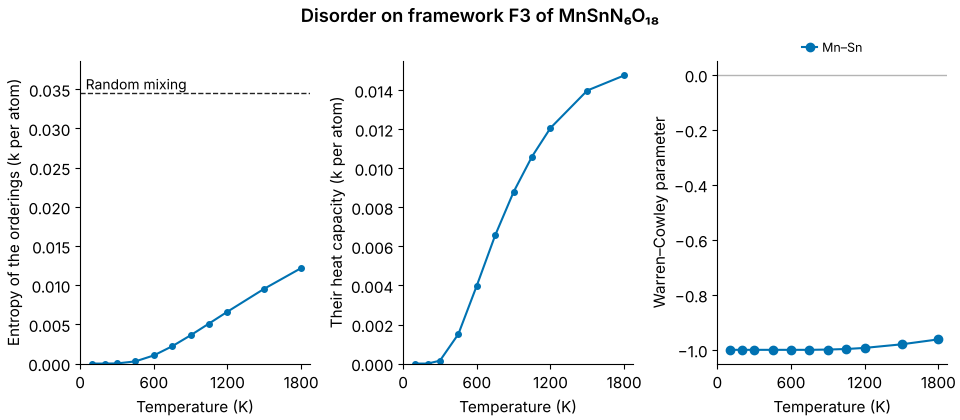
The orderings of framework F3 in equilibrium, without vibrations. Their entropy is 0.000 k per atom at 300 K and 0.004 at 900 K, against 0.034 for random mixing. A negative Warren–Cowley parameter means that unlike neighbours are commoner than by chance.

The lowest ordering of F3:
P1; a 7.617, b 8.591, c 10.436, α 87.4, β 76.9, γ 84.7
Mn 0.262 0.227 0.251
Mn 0.759 0.770 0.745
Sn 0.269 0.258 0.754
Sn 0.740 0.758 0.235
N 0.983 0.010 0.224
N 0.955 0.701 0.444
N 0.419 0.938 0.390
N 0.061 0.292 0.546
N 0.041 0.991 0.766
N 0.596 0.069 0.609
N 0.490 0.527 0.742
N 0.478 0.210 0.963
N 0.939 0.456 0.874
N 0.526 0.816 0.024
N 0.510 0.492 0.244
N 0.988 0.472 0.182
O 0.286 0.030 0.384
O 0.425 0.844 0.477
O 0.926 0.013 0.342
O 0.933 0.290 0.639
O 0.049 0.307 0.430
O 0.725 0.971 0.617
O 0.930 0.903 0.831
O 0.087 0.096 0.837
O 0.921 0.918 0.152
O 0.227 0.276 0.565
O 0.101 0.092 0.160
O 0.086 0.693 0.354
O 0.452 0.064 0.707
O 0.963 0.692 0.562
O 0.791 0.717 0.421
O 0.561 0.951 0.291
O 0.597 0.161 0.519
O 0.104 0.982 0.650
O 0.819 0.558 0.858
O 0.919 0.357 0.960
O 0.427 0.533 0.858
O 0.393 0.813 0.111
O 0.525 0.842 0.906
O 0.153 0.433 0.157
O 0.427 0.390 0.313
O 0.549 0.604 0.312
O 0.457 0.414 0.672
O 0.688 0.793 0.049
O 0.588 0.622 0.675
O 0.609 0.220 0.874
O 0.873 0.395 0.245
O 0.485 0.174 0.078
O 0.313 0.235 0.942
O 0.097 0.461 0.790
O 0.944 0.609 0.131
O 0.552 0.496 0.125
Mn has 6 O at 2.16–2.27 Å; Sn has 6 O at 2.06–2.08 Å; N has 3 O at 1.20–1.32 Å.
Volume 12.73 Å³/atom. Energy +5.2 meV/atom.

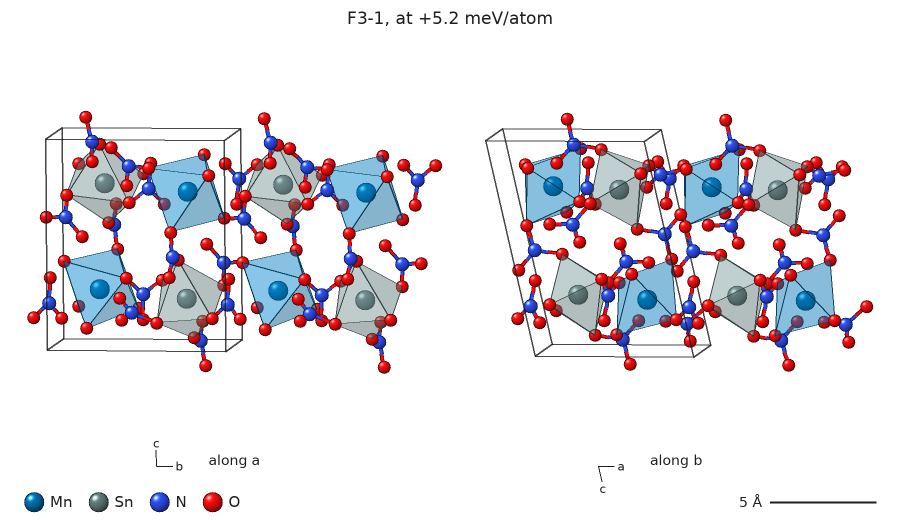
F3-1, at +5.2 meV/atom, seen along a (left) and along b (right), with its conventional cell outlined. Polyhedra are drawn round Mn and Sn.

The special quasirandom structure of F3, relaxed:
P1; a 7.803, b 8.465, c 10.446, α 88.3, β 75.9, γ 84.5
Mn 0.751 0.768 0.751
Mn 0.746 0.760 0.241
Sn 0.260 0.237 0.249
Sn 0.261 0.257 0.753
N 0.998 0.016 0.226
N 0.935 0.694 0.460
N 0.432 0.958 0.370
N 0.066 0.296 0.540
N 0.044 0.987 0.761
N 0.594 0.073 0.613
N 0.472 0.531 0.748
N 0.464 0.208 0.963
N 0.923 0.446 0.877
N 0.541 0.817 0.029
N 0.515 0.475 0.246
N 0.010 0.474 0.173
O 0.286 0.051 0.375
O 0.425 0.853 0.450
O 0.947 0.030 0.344
O 0.934 0.294 0.628
O 0.057 0.314 0.421
O 0.722 0.987 0.632
O 0.939 0.897 0.826
O 0.085 0.097 0.834
O 0.941 0.929 0.157
O 0.222 0.282 0.560
O 0.123 0.101 0.158
O 0.067 0.668 0.370
O 0.442 0.063 0.704
O 0.945 0.681 0.579
O 0.784 0.734 0.438
O 0.565 0.985 0.282
O 0.598 0.161 0.520
O 0.106 0.983 0.644
O 0.804 0.539 0.853
O 0.904 0.350 0.965
O 0.410 0.534 0.865
O 0.407 0.821 0.118
O 0.533 0.849 0.911
O 0.182 0.438 0.157
O 0.433 0.358 0.317
O 0.568 0.567 0.313
O 0.443 0.415 0.675
O 0.694 0.782 0.049
O 0.567 0.627 0.682
O 0.597 0.214 0.877
O 0.906 0.385 0.232
O 0.472 0.174 0.082
O 0.308 0.233 0.943
O 0.084 0.456 0.798
O 0.970 0.602 0.124
O 0.532 0.481 0.128
Mn has 6 O at 2.14–2.24 Å; Sn has 6 O at 2.04–2.16 Å; N has 3 O at 1.19–1.34 Å.
Volume 12.81 Å³/atom. Energy +17.4 meV/atom.

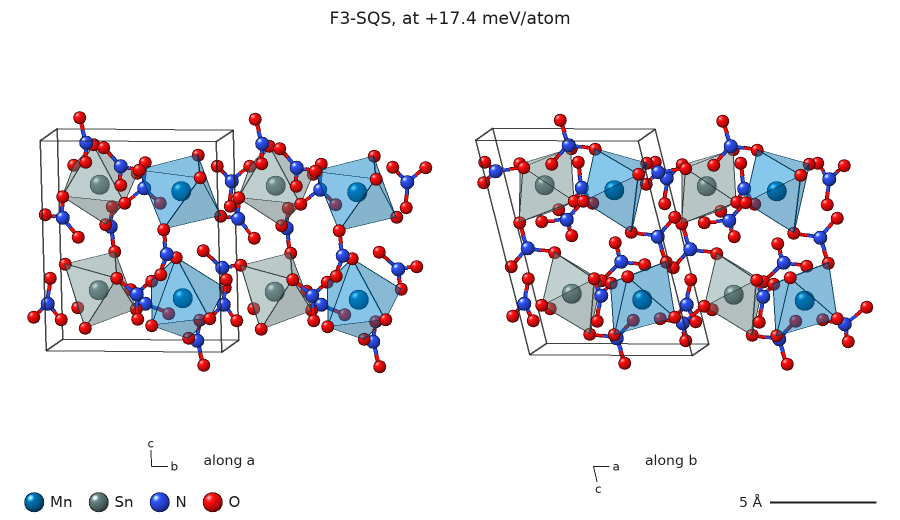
F3-SQS, at +17.4 meV/atom, seen along a (left) and along b (right), with its conventional cell outlined. Polyhedra are drawn round Mn and Sn.

## Competing phases

116 phases of these elements were relaxed in the same potential. They are known or predicted structures, some with an element swapped. The lowest mixture of them with the composition MnSnN6O18, by shares of the atoms, with formation energies in eV per atom:
0.1154 of SnO2 (P42/mnm), -1.9610
0.5385 of N2O5 (P63/mmc), -0.0560
0.3462 of MnN2O6 (Pa-3), -0.6609
The mixture's formation energy is -0.4852 and that of the lowest state of MnSnN6O18 is -0.4680 eV per atom, so the crystal lies 17.2 meV/atom above the mixture at 0 K, without zero-point energy. At 0 K in this potential, MnSnN6O18 is unstable against decomposition into SnO2, N2O5 and MnN2O6. A competing phase that the list lacks would raise that height.

Other phases, with the space group that each started in, its formation energy in eV per atom and its height in meV per atom above that mixture's plane, which isn't unique, as the mixture has fewer phases than elements:
N2 (Pa-3) 0.000, 0
N2 (P42/mnm) 0.000, 0
SnN4O12 (P21/c) -0.392, +1
N2 (R-3c) 0.002, +2
NO2 (Im-3) -0.049, +3
NO2 (P21/c) -0.046, +6
SnO2 (Pbcn) -1.950, +11
NO2 (Im-3) -0.014, +38
MnN4O12 (P-1) -0.324, +54
MnSn2O6 (P42/mnm) -1.862, +71
O2 (C2/m) 0.000, +78
O2 (C2/m) 0.000, +79
O2 (P41212) 0.003, +81
MnO2 (P42/mnm) -1.793, +85
MnO2 (Pnnm) -1.793, +85
MnO2 (C2/m) -1.786, +92
MnO2 (Pnma) -1.781, +97
MnSnO4 (Cmmm) -1.820, +99
MnSnO4 (I41md) -1.811, +109
NO4 (Pna21) 0.058, +121
Mn3SnO8 (P63mc) -1.764, +135
Mn7O13 (P-1) -1.826, +142
MnN2O2 (C2/m) -0.979, +148
Mn6O11 (P-1) -1.835, +149
Mn5O9 (P-1) -1.842, +165
Mn4O7 (P-1) -1.874, +168
Mn15O28 (P-1) -1.775, +187
Mn6O11 (P63/mmc) -1.785, +199
Mn5O8 (C2/m) -1.956, +200
Mn7O12 (Im-3) -1.865, +203
Mn3O5 (P-1) -1.897, +206
Mn3O5 (C2/c) -1.896, +207
Mn2O3 (Pbca) -2.009, +230
Mn2O3 (Ia-3) -2.004, +234
Mn15SnO24 (R-3) -2.000, +244
Mn2O3 (C2/c) -1.968, +270
Mn2Sn3O8 (C2/m) -1.929, +283
MnSnO3 (R-3) -2.002, +285
Mn5O8 (F-43m) -1.869, +286
Mn5O8 (R-3m) -1.867, +288
MnSnO3 (R3c) -1.989, +299
Mn2O3 (R-3c) -1.921, +317
Mn3O4 (I41/amd) -2.063, +330
Mn3O4 (I41/a) -2.055, +337
Mn3O4 (C2/m) -2.041, +352
Mn3O4 (Pbcm) -2.018, +375
Mn5SnO8 (R-3m) -2.000, +410
Mn2SnO4 (Imma) -2.014, +414
Mn8O21 (P-1) -1.143, +425
Mn2O7 (P21/c) -0.839, +439
Mn5SnO8 (C2) -1.958, +452
Mn5SnO8 (I-4m2) -1.958, +452
MnO3 (Imma) -0.939, +490
Mn9O10 (P-1) -1.992, +644
Sn2O3 (R-3) -1.689, +648
Mn10O11 (P-1) -1.990, +660
Mn10O11 (P-1) -1.972, +678
Mn17O18 (P-1) -1.986, +715
MnO (Fm-3m) -2.009, +769
MnO (Pmmn) -2.009, +769
MnO (P63mc) -1.961, +817
MnO (I-4m2) -1.950, +828
Sn3O4 (P42/mbc) -1.638, +861
Sn3O4 (Pbam) -1.638, +861
Sn5O6 (P21/c) -1.571, +1074
SnO (P4/nmm) -1.431, +1472
SnO (Cmce) -1.431, +1472
SnO (Pca21) -1.421, +1481
Mn5N4O (Immm) -0.626, +2121
MnN (Fm-3m) -0.331, +2408
MnN (P63/mmc) -0.272, +2467
MnN (F-43m) -0.174, +2565
Mn3N2 (I4/mmm) -0.318, +2969
Mn3N2 (Ia-3) -0.236, +3050
Mn3N2 (R-3c) -0.227, +3059
Mn2N (P-31m) -0.296, +3356
Mn2N (Pbcn) -0.295, +3357
Mn2N (Pnnm) -0.290, +3362
Mn2N (P63/mmc) -0.224, +3428
Mn12N5 (P-31m) -0.262, +3605
Mn8N3 (C2) -0.241, +3743
Mn3N (P6322) -0.222, +3887
Mn3N (P312) -0.220, +3888
Mn3N (P-6m2) -0.176, +3932
Mn4N (Pm-3m) -0.189, +4193
Mn7SnN2 (P4/mmm) -0.203, +4205
Mn3SnN (Pm-3m) -0.204, +4228
Mn8N (Fm-3m) -0.091, +4779
Mn8N (P42/mnm) -0.051, +4818
Mn (I-43m) 0.000, +5478
Mn (P4132) 0.033, +5510
Mn3Sn2 (Pnma) -0.057, +5520
Mn3Sn (P63/mmc) -0.019, +5521
Mn (Fm-3m) 0.045, +5523
Mn3Sn (Pmmn) -0.008, +5532
MnSn (P6/mmm) -0.069, +5533
Mn3Sn (Pm-3m) -0.004, +5536
Mn3Sn2 (R-3m) -0.030, +5547
Mn2Sn (P63/mmc) 0.009, +5570
Mn7Sn8 (P2/m) -0.016, +5594
MnSn2 (I4/mcm) -0.049, +5594
Mn5Sn3 (P63/mcm) 0.028, +5599
MnSn2 (Fddd) -0.042, +5602
MnSn (P63/mmc) 0.047, +5649
Sn (Fd-3m) 0.000, +5726
Sn (I41/amd) 0.037, +5763
Sn (Pm-3n) 0.063, +5789
Sn (I4/mmm) 0.085, +5812

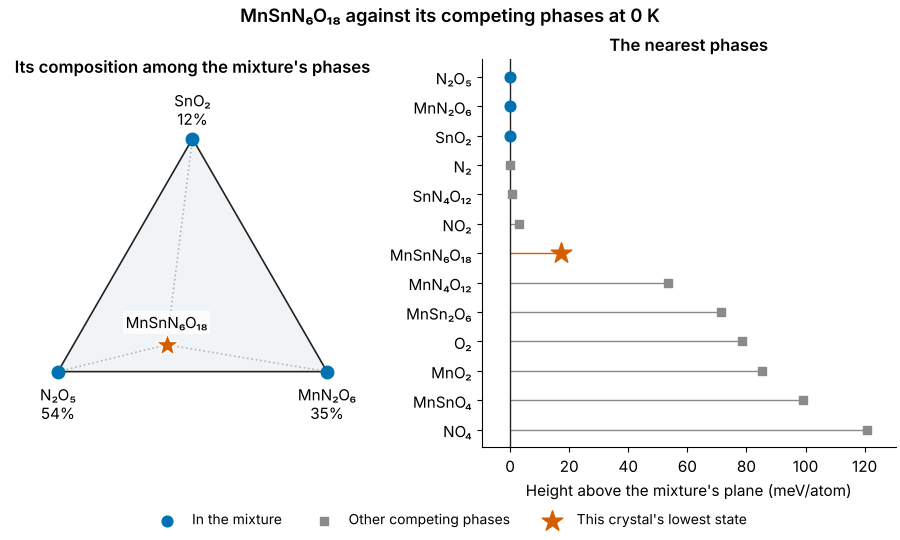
At 0 K the lowest state of MnSnN6O18 lies 17.2 meV/atom above the lowest mixture of the competing phases that were tried, which by shares of the atoms is 54% N2O5, 35% MnN2O6 and 12% SnO2. On the right, the lowest form of each nearby phase is set against a plane through the mixture's energies. With fewer phases than elements that plane isn't unique, so the other phases' heights depend on its choice.

## The polymorphs against temperature

A polymorph is one ordered structure, or one framework with all its orderings, and states of nearly the same structure count as one. Its free energy is its static energy, with the free energy of its own orderings if it has any, plus harmonic vibrations, which for a framework are interpolated between those of up to three orderings. The symmetry copies of a framework's lowest ordering don't count as entropy in it, though some may remain where its symmetry wasn't found. Polymorphs don't mix: at each temperature the crystal takes the one of lowest free energy. The harmonic estimate flatters floppy frameworks, above all when hot, and knows nothing of melting. Orderings are worked out for only a few frameworks at most, so any other polymorph has no entropy of mixing, and its free energy is an upper bound.

The polymorphs in order of free energy at 300 K, with the space group (at a tolerance of its own, so it can differ from the other tables') and the volume in Å³/atom of the lowest state, and the energy in meV per atom above the products: static, and then the free energy at 100, 300, 600 and 900 K:
S2, P-1, 12.90: +19.3; +28.1, +147.6, +335.3, +523.2
S1, P3, 11.46: +17.2; +26.9, +148.8, +340.3, +532.0
S5, P-1, 12.43: +19.9; +29.2, +149.9, +339.5, +529.3
F2, P1, 12.98: +22.1; +31.0, +150.6, +338.1, +526.0 (orderings of one framework)
S6, P1, 12.63: +21.0; +30.4, +150.8, +340.0, +529.5
S10, P-1, 12.52: +22.2; +31.4, +151.7, +340.6, +529.9
S7, P1, 12.54: +21.3; +30.9, +151.8, +341.2, +530.5 (orderings of one framework, which takes in F3)
S16, P1, 12.51: +23.8; +32.7, +152.6, +341.0, +529.6
S18, P-1, 13.10: +23.9; +32.9, +152.8, +341.0, +529.5
F1, P3, 11.43: +19.6; +29.9, +152.9, +346.2, +539.6 (orderings of one framework)
S14, P1, 12.41: +23.2; +32.5, +153.2, +342.8, +532.6
S44, P1, 12.96: +26.1; +34.5, +153.3, +339.9, +526.8
S21, P1, 12.97: +24.1; +33.3, +153.6, +342.5, +531.6
S42, P1, 13.25: +25.8; +34.5, +153.6, +340.8, +528.2
S35, P1, 12.92: +25.3; +34.2, +153.7, +341.5, +529.6
S19, P1, 12.84: +23.9; +33.3, +153.9, +343.4, +533.2
S68, P1, 12.78: +27.2; +35.6, +154.5, +341.2, +528.1
S176, R-3, 15.87: +31.9; +40.9, +160.1, +347.6, +535.3
S146, P1, 12.47: +30.9; +39.9, +160.3, +349.3, +538.5 (vibrations borrowed from the most alike state)

Would MnSnN6O18 split into other compounds? At each temperature in K, its lowest polymorph, that polymorph's free energy in meV per atom above the products', so that it splits where this is positive, and the reaction:
0 (static): S1, +17.2; MnSnN6O18 → SnO2 + 2 N2O5 + MnN2O6
100: S1, +26.9; MnSnN6O18 → SnO2 + MnN2O6 + 5 O2 (gas) + 2 N2 (gas)
200: S1, +84.8; MnSnN6O18 → MnO2 + SnO2 + 7 O2 (gas) + 3 N2 (gas)
300: S2, +147.6; MnSnN6O18 → MnO2 + SnO2 + 7 O2 (gas) + 3 N2 (gas)
450: S2, +241.9; MnSnN6O18 → MnO2 + SnO2 + 7 O2 (gas) + 3 N2 (gas)
600: S2, +335.3; MnSnN6O18 → MnO2 + SnO2 + 7 O2 (gas) + 3 N2 (gas)
750: S2, +429.0; 4 MnSnN6O18 → 2 Mn2O3 + 4 SnO2 + 29 O2 (gas) + 12 N2 (gas)
900: S2, +523.2; 4 MnSnN6O18 → 2 Mn2O3 + 4 SnO2 + 29 O2 (gas) + 12 N2 (gas)

In this potential, at 100 K MnSnN6O18 is unstable, and would split into MnN2O6, SnO2, N2 gas and O2 gas; at 200, 300, 450 and 600 K it is unstable, and would split into MnO2, SnO2, N2 gas and O2 gas; at 750 and 900 K it is unstable, and would split into Mn2O3, SnO2, N2 gas and O2 gas. The products are the lowest mixture of the competing phases at each temperature, as ordered harmonic solids or ideal gases at 1 bar. There are no liquids, so a temperature at which a gas appears is rough. They form no solid solutions, which flatters a hot crystal. Nothing here says how fast it would split.

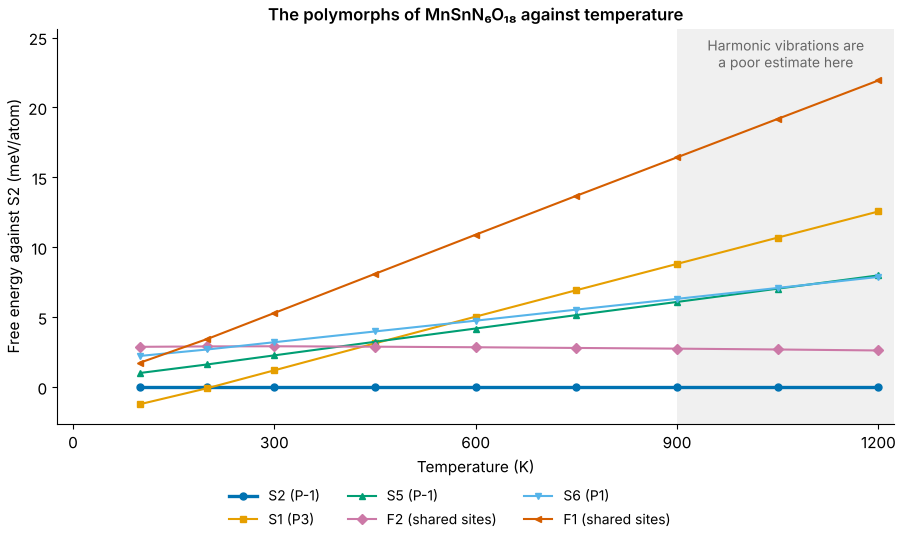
The free energies of the 6 polymorphs that come nearest to the lowest at some temperature up to 900 K, each with harmonic vibrations and any orderings of its own. The lowest is S1 from 100 to 200 K and S2 from 300 to 900 K. The next is S1 at 300 K, 1.2 meV/atom higher, and F2 at 900 K, 2.8 meV/atom higher.

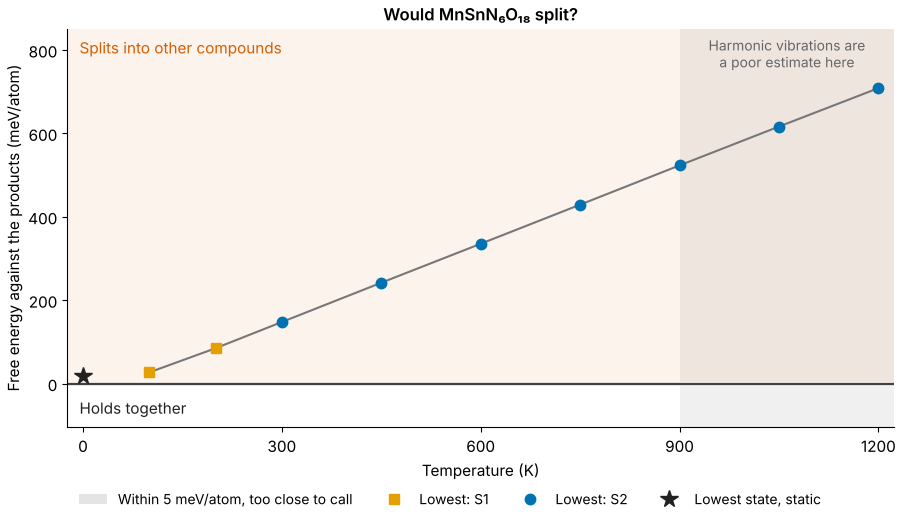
The free energy of the lowest polymorph against the lowest products at each temperature, in the learned potential with harmonic vibrations on both sides. It lies at +147.6 meV/atom at 300 K and +523.2 at 900 K. The products are MnO2, SnO2, N2 gas and O2 gas at 300 K, and Mn2O3, SnO2, N2 gas and O2 gas at 900 K. They form no solid solutions, and nothing is allowed to melt.
